# Permittivity and Born charges: BaSr2Br3Cl3, polymorph F1

The nominal charges in BaSr2Br3Cl3 are Ba +2, Sr +2, Br -1 and Cl -1.

Polymorph F1 of BaSr2Br3Cl3 has several orderings, and each that is calculated stands for those nearest to it. At 300 K, ordering F1-22 (P1) stands for 92% of the polymorph. Orderings that stand for the other 8% weren't taken further.

## The electrons' response

A steady field polarises the electrons while the nuclei stay where they are. Density-functional perturbation theory gives that response, local fields included, here in r²SCAN in our DFT code, starting from a mesh of 2×2×2 k-points. The cell is the one that was relaxed for the vibrations, in r²SCAN+rVV10, and the axes are its Cartesian ones. The gap in this run is 5.09 eV.

It printed the following, with the sites numbered from 0 in the order Cl1, Cl2, Cl3, Cl4, Cl5, Cl6, Cl7, Cl8, Cl9, Cl10, Cl11, Cl12, Br1, Br2, Br3, Br4, Br5, Br6, Br7, Br8, Br9, Br10, Br11, Br12, Sr1, Sr2, Sr3, Sr4, Sr5, Sr6, Sr7, Sr8, Ba1, Ba2, Ba3, Ba4.

```
  ε∞ (high-frequency dielectric tensor):
        3.337314    -0.003445     0.005915
       -0.003445     3.340215    -0.001170
        0.005915    -0.001170     3.342647
  Born effective charges Z* (e; rows j = field, columns β = displacement):
    site 0:
        -1.28367   -0.08558   -0.02166
        -0.08137   -1.46918   -0.03312
        -0.02989   -0.04180   -1.27546
    site 1:
        -1.25280    0.05144    0.01268
         0.06442   -1.41488   -0.10604
         0.01861   -0.10250   -1.31114
    site 2:
        -1.25306    0.05659    0.01069
         0.06584   -1.41521   -0.10997
         0.01697   -0.10754   -1.29790
    site 3:
        -1.28376   -0.09044   -0.02290
        -0.08519   -1.48687   -0.04618
        -0.03331   -0.05566   -1.28105
    site 4:
        -1.25335   -0.05737   -0.02357
        -0.07004   -1.47670   -0.03319
        -0.02690   -0.03819   -1.26601
    site 5:
        -1.28280    0.05773    0.04887
         0.06115   -1.37041   -0.09104
         0.04592   -0.08681   -1.34299
    site 6:
        -1.24174    0.07440    0.02050
         0.07700   -1.40984   -0.10239
         0.01091   -0.08497   -1.33062
    site 7:
        -1.25670   -0.05637   -0.02773
        -0.07416   -1.47113   -0.04152
        -0.02391   -0.04107   -1.24826
    site 8:
        -1.29771   -0.08349   -0.01554
        -0.09280   -1.43876   -0.03365
        -0.01312   -0.03373   -1.25285
    site 9:
        -1.25857    0.06158    0.01641
         0.06780   -1.39328   -0.09994
         0.01973   -0.09282   -1.31230
    site 10:
        -1.24472    0.04677    0.00712
         0.06350   -1.41810   -0.11716
         0.02343   -0.11510   -1.35145
    site 11:
        -1.24979   -0.06326   -0.04064
        -0.07420   -1.49595   -0.04942
        -0.04798   -0.05919   -1.27118
    site 12:
        -1.31416    0.08424    0.00793
         0.09780   -1.16498    0.04831
         0.01487    0.05779   -1.33586
    site 13:
        -1.33163   -0.04762   -0.03532
        -0.06219   -1.23306    0.09976
        -0.03930    0.09191   -1.26542
    site 14:
        -1.37875   -0.06256   -0.07616
        -0.07882   -1.17890    0.06656
        -0.08057    0.05707   -1.26886
    site 15:
        -1.32752    0.07495   -0.00988
         0.09230   -1.15446    0.04781
         0.00042    0.06088   -1.30037
    site 16:
        -1.33510    0.08011    0.00869
         0.09398   -1.14075    0.03178
         0.01769    0.04309   -1.34971
    site 17:
        -1.28954   -0.04489   -0.02111
        -0.06147   -1.22621    0.13029
        -0.03383    0.11940   -1.30433
    site 18:
        -1.29735   -0.04972   -0.03144
        -0.06424   -1.21096    0.13355
        -0.04179    0.12249   -1.28491
    site 19:
        -1.30586    0.03942    0.01096
         0.05933   -1.13800    0.02327
         0.01856    0.03402   -1.36451
    site 20:
        -1.30568    0.04863    0.00573
         0.07027   -1.13871    0.01996
         0.01365    0.03361   -1.33224
    site 21:
        -1.35087   -0.07121   -0.06387
        -0.08742   -1.18198    0.09324
        -0.06907    0.08021   -1.26659
    site 22:
        -1.29225   -0.03153   -0.01545
        -0.04630   -1.23391    0.12282
        -0.02034    0.11016   -1.29486
    site 23:
        -1.31431    0.09068    0.00606
         0.10548   -1.14793    0.04801
         0.01165    0.05686   -1.35858
    site 24:
         2.57680   -0.01127    0.02846
        -0.03459    2.55815    0.00707
         0.01428    0.01058    2.59860
    site 25:
         2.55903   -0.01489    0.00715
        -0.04154    2.59617    0.01720
        -0.00149   -0.02166    2.59116
    site 26:
         2.55600   -0.01859    0.01776
        -0.04830    2.59821    0.00405
         0.01838   -0.01279    2.60401
    site 27:
         2.57174   -0.01293    0.01282
         0.00854    2.59457   -0.00532
         0.02379    0.00496    2.56574
    site 28:
         2.56216   -0.02842    0.01337
        -0.05906    2.56985    0.01335
         0.00356    0.01365    2.60126
    site 29:
         2.56821    0.01224    0.02658
        -0.00686    2.59426    0.01037
         0.00825   -0.02235    2.59288
    site 30:
         2.55352    0.01234    0.01554
         0.03591    2.60355   -0.03403
         0.02593   -0.02207    2.55181
    site 31:
         2.54821    0.00533    0.01996
         0.03047    2.58691   -0.02769
         0.02648   -0.00680    2.59652
    site 32:
         2.63283   -0.01701    0.01880
        -0.04387    2.64827    0.04042
         0.00404    0.02584    2.66775
    site 33:
         2.61936    0.01912    0.02956
         0.04967    2.66851   -0.00722
         0.03945    0.00617    2.64968
    site 34:
         2.62729    0.01267    0.03358
         0.03071    2.68801   -0.01366
         0.04658    0.00041    2.63446
    site 35:
         2.62658    0.01892    0.02606
         0.03825    2.70371   -0.00628
         0.03834    0.01597    2.61361
  Z* charge neutrality: 1.509e-1 e pre-enforcement
  solved inside a basis spanned on kpoints, on 4×4×4 k-points, taken by the longest dipole's decay: ε∞ is read to err by 2.3e-2, Z* by 7.5e-2 e
```

From the change between its meshes, our DFT code puts the error of ε∞ at 0.023 and that of the charges at 0.075 e.

The principal values of the electronic permittivity ε∞ are 3.333, 3.340 and 3.348, with a mean of 3.340. Their square roots, 1.826, 1.828 and 1.830, are the refractive indices well below the gap and above the vibrations.

## Born charges

A Born charge Z*(αβ) is the dipole along α that appears for each Å that the atom moves along β, which is also the force along β in a field along α. The charges have to sum to zero over the cell. Our DFT code's raw ones missed that by 0.15 e, which it took off itself. The printed tensors come to the following in e, for one atom of each site:

| Site | Atoms | Mean | Principal values of the symmetric part |
| --- | --- | --- | --- |
| Cl1 | 1 | -1.343 | -1.51 -1.27 -1.25 |
| Cl2 | 1 | -1.326 | -1.49 -1.26 -1.23 |
| Cl3 | 1 | -1.322 | -1.49 -1.25 -1.22 |
| Cl4 | 1 | -1.351 | -1.53 -1.27 -1.25 |
| Cl5 | 1 | -1.332 | -1.50 -1.27 -1.23 |
| Cl6 | 1 | -1.332 | -1.48 -1.27 -1.25 |
| Cl7 | 1 | -1.327 | -1.49 -1.28 -1.21 |
| Cl8 | 1 | -1.325 | -1.50 -1.25 -1.23 |
| Cl9 | 1 | -1.330 | -1.49 -1.26 -1.25 |
| Cl10 | 1 | -1.321 | -1.48 -1.26 -1.22 |
| Cl11 | 1 | -1.338 | -1.52 -1.27 -1.22 |
| Cl12 | 1 | -1.339 | -1.53 -1.27 -1.21 |
| Br1 | 1 | -1.272 | -1.37 -1.34 -1.11 |
| Br2 | 1 | -1.277 | -1.36 -1.34 -1.13 |
| Br3 | 1 | -1.276 | -1.43 -1.29 -1.11 |
| Br4 | 1 | -1.261 | -1.37 -1.30 -1.11 |
| Br5 | 1 | -1.275 | -1.37 -1.36 -1.10 |
| Br6 | 1 | -1.273 | -1.40 -1.31 -1.11 |
| Br7 | 1 | -1.264 | -1.38 -1.32 -1.09 |
| Br8 | 1 | -1.269 | -1.37 -1.32 -1.12 |
| Br9 | 1 | -1.259 | -1.34 -1.32 -1.12 |
| Br10 | 1 | -1.266 | -1.39 -1.32 -1.09 |
| Br11 | 1 | -1.274 | -1.39 -1.30 -1.13 |
| Br12 | 1 | -1.274 | -1.38 -1.35 -1.09 |
| Sr1 | 1 | 2.578 | 2.54 2.58 2.61 |
| Sr2 | 1 | 2.582 | 2.54 2.59 2.61 |
| Sr3 | 1 | 2.586 | 2.53 2.60 2.63 |
| Sr4 | 1 | 2.577 | 2.55 2.59 2.60 |
| Sr5 | 1 | 2.578 | 2.52 2.60 2.61 |
| Sr6 | 1 | 2.585 | 2.56 2.59 2.60 |
| Sr7 | 1 | 2.570 | 2.52 2.57 2.62 |
| Sr8 | 1 | 2.577 | 2.53 2.59 2.61 |
| Ba1 | 1 | 2.650 | 2.60 2.66 2.69 |
| Ba2 | 1 | 2.646 | 2.59 2.66 2.69 |
| Ba3 | 1 | 2.650 | 2.59 2.67 2.70 |
| Ba4 | 1 | 2.648 | 2.59 2.64 2.72 |

The mean Born charges are -1.33 on Cl (nominally -1), -1.27 on Br (nominally -1), +2.58 on Sr (nominally +2) and +2.65 on Ba (nominally +2). A Born charge differs from the ion's own charge because electrons shift along the bonds as their lengths change. The nominal charges are only those assumed for the formula, and needn't be the ions' own.

## The lattice's part

In a slow field the ions move too, along the modes that were calculated for the vibrations at Γ. A mode with the mass-weighted eigenvector e has the dipole p(α) = Σ Z*(αβ) e(β)/√m, summed over the atoms, and adds 4π(e²/4πε₀) p(α) p(β)/(V ω²) to the permittivity, where e²/4πε₀ = 14.400 eV Å.

For the mode that adds most, at 95 cm⁻¹ (A), |p|² is 0.20238 e²/amu, ω² is 0.03351 eV/Å²/amu and V is 1019.87 Å³. So it adds 4π × 14.400 × 0.20238/(1019.87 × 0.03351) = 1.071 to the trace, or 0.357 to the mean. All the real modes that carry a dipole follow.

| cm⁻¹ | Symmetry | Dipole p (e/√amu) | Δε xx | yy | zz | yz | xz | xy | Mean |
| --- | --- | --- | --- | --- | --- | --- | --- | --- | --- |
| 44.8 | A | 0.0026 0.0520 -0.0292 | 0.000 | 0.065 | 0.020 | -0.036 | -0.002 | 0.003 | 0.029 |
| 47.1 | A | 0.0103 0.0010 -0.0085 | 0.002 | 0.000 | 0.002 | 0.000 | -0.002 | 0.000 | 0.001 |
| 54.0 | A | 0.0694 -0.0287 -0.0252 | 0.080 | 0.014 | 0.011 | 0.012 | -0.029 | -0.033 | 0.035 |
| 55.0 | A | -0.0139 0.0298 -0.0344 | 0.003 | 0.014 | 0.019 | -0.016 | 0.008 | -0.007 | 0.012 |
| 55.0 | A | 0.0393 0.0781 -0.0027 | 0.025 | 0.097 | 0.000 | -0.003 | -0.002 | 0.049 | 0.041 |
| 56.8 | A | -0.0341 -0.0735 -0.0628 | 0.017 | 0.081 | 0.059 | 0.069 | 0.032 | 0.037 | 0.052 |
| 58.6 | A | -0.0454 0.0718 0.0448 | 0.029 | 0.072 | 0.028 | 0.045 | -0.029 | -0.046 | 0.043 |
| 59.9 | A | -0.0460 -0.0349 0.0373 | 0.028 | 0.016 | 0.019 | -0.017 | -0.023 | 0.022 | 0.021 |
| 61.4 | A | -0.0163 0.0187 0.0288 | 0.003 | 0.004 | 0.011 | 0.007 | -0.006 | -0.004 | 0.006 |
| 62.0 | A | -0.0093 -0.0344 -0.0078 | 0.001 | 0.015 | 0.001 | 0.003 | 0.001 | 0.004 | 0.006 |
| 63.5 | A | -0.0253 -0.0431 0.0191 | 0.008 | 0.022 | 0.004 | -0.010 | -0.006 | 0.013 | 0.011 |
| 65.2 | A | -0.0483 0.0363 0.0083 | 0.027 | 0.015 | 0.001 | 0.003 | -0.005 | -0.020 | 0.014 |
| 66.1 | A | 0.0984 0.0849 0.0210 | 0.107 | 0.080 | 0.005 | 0.020 | 0.023 | 0.092 | 0.064 |
| 66.6 | A | -0.1150 -0.0522 -0.0034 | 0.144 | 0.030 | 0.000 | 0.002 | 0.004 | 0.065 | 0.058 |
| 67.5 | A | -0.0073 -0.0276 0.0046 | 0.001 | 0.008 | 0.000 | -0.001 | 0.000 | 0.002 | 0.003 |
| 68.3 | A | -0.0027 -0.0463 0.0064 | 0.000 | 0.022 | 0.000 | -0.003 | 0.000 | 0.001 | 0.008 |
| 70.2 | A | -0.0253 -0.1460 -0.1326 | 0.006 | 0.209 | 0.172 | 0.189 | 0.033 | 0.036 | 0.129 |
| 70.3 | A | 0.0718 -0.0179 -0.0541 | 0.050 | 0.003 | 0.029 | 0.009 | -0.038 | -0.013 | 0.027 |
| 71.8 | A | 0.0793 0.0518 0.0012 | 0.059 | 0.025 | 0.000 | 0.001 | 0.001 | 0.038 | 0.028 |
| 73.3 | A | 0.1198 -0.0115 -0.1057 | 0.129 | 0.001 | 0.100 | 0.011 | -0.114 | -0.012 | 0.077 |
| 73.5 | A | -0.0299 -0.0546 0.0154 | 0.008 | 0.027 | 0.002 | -0.008 | -0.004 | 0.015 | 0.012 |
| 75.1 | A | 0.0892 0.0687 0.0220 | 0.068 | 0.040 | 0.004 | 0.013 | 0.017 | 0.052 | 0.038 |
| 76.1 | A | -0.0671 0.0877 -0.0537 | 0.038 | 0.064 | 0.024 | -0.039 | 0.030 | -0.049 | 0.042 |
| 77.6 | A | 0.0196 0.0160 0.0789 | 0.003 | 0.002 | 0.050 | 0.010 | 0.012 | 0.003 | 0.018 |
| 78.3 | A | 0.0907 -0.0282 0.1186 | 0.065 | 0.006 | 0.111 | -0.026 | 0.085 | -0.020 | 0.061 |
| 78.8 | A | -0.0477 0.0470 0.0639 | 0.018 | 0.017 | 0.032 | 0.023 | -0.024 | -0.017 | 0.022 |
| 79.4 | A | 0.0282 0.0037 -0.0236 | 0.006 | 0.000 | 0.004 | -0.001 | -0.005 | 0.001 | 0.003 |
| 82.2 | A | -0.1192 0.1002 -0.0308 | 0.101 | 0.072 | 0.007 | -0.022 | 0.026 | -0.085 | 0.060 |
| 82.7 | A | 0.0618 -0.0533 0.1624 | 0.027 | 0.020 | 0.186 | -0.061 | 0.071 | -0.023 | 0.078 |
| 83.8 | A | -0.0485 0.0907 -0.0722 | 0.016 | 0.057 | 0.036 | -0.045 | 0.024 | -0.030 | 0.036 |
| 84.3 | A | 0.0152 0.0940 0.1108 | 0.002 | 0.060 | 0.083 | 0.071 | 0.011 | 0.010 | 0.048 |
| 84.9 | A | 0.0925 -0.0505 0.0537 | 0.057 | 0.017 | 0.019 | -0.018 | 0.033 | -0.031 | 0.031 |
| 86.3 | A | 0.1285 -0.1357 0.0924 | 0.107 | 0.119 | 0.055 | -0.081 | 0.077 | -0.113 | 0.094 |
| 87.5 | A | -0.1545 0.0948 -0.0369 | 0.150 | 0.057 | 0.009 | -0.022 | 0.036 | -0.092 | 0.072 |
| 87.7 | A | 0.0464 0.0465 0.0438 | 0.014 | 0.014 | 0.012 | 0.013 | 0.013 | 0.014 | 0.013 |
| 89.5 | A | -0.0620 0.0220 -0.1028 | 0.023 | 0.003 | 0.064 | -0.014 | 0.038 | -0.008 | 0.030 |
| 90.7 | A | -0.0853 -0.0493 -0.0352 | 0.043 | 0.014 | 0.007 | 0.010 | 0.018 | 0.025 | 0.021 |
| 91.6 | A | 0.2407 0.0987 -0.0185 | 0.333 | 0.056 | 0.002 | -0.010 | -0.026 | 0.137 | 0.130 |
| 92.2 | A | 0.0427 0.0074 0.2519 | 0.010 | 0.000 | 0.360 | 0.011 | 0.061 | 0.002 | 0.123 |
| 93.3 | A | -0.0025 0.0375 -0.0387 | 0.000 | 0.008 | 0.008 | -0.008 | 0.001 | -0.001 | 0.005 |
| 94.9 | A | -0.0791 0.2739 0.1578 | 0.034 | 0.402 | 0.133 | 0.231 | -0.067 | -0.116 | 0.190 |
| 95.5 | A | 0.3384 0.2003 -0.2186 | 0.606 | 0.212 | 0.253 | -0.232 | -0.392 | 0.359 | 0.357 |
| 96.2 | A | 0.1682 0.1862 -0.1957 | 0.148 | 0.181 | 0.200 | -0.190 | -0.172 | 0.163 | 0.176 |
| 96.5 | A | -0.0224 0.1987 0.1005 | 0.003 | 0.204 | 0.052 | 0.103 | -0.012 | -0.023 | 0.086 |
| 97.7 | A | 0.2085 -0.0305 0.0278 | 0.220 | 0.005 | 0.004 | -0.004 | 0.029 | -0.032 | 0.076 |
| 98.7 | A | 0.1132 -0.0056 0.0247 | 0.063 | 0.000 | 0.003 | -0.001 | 0.014 | -0.003 | 0.022 |
| 99.3 | A | -0.0123 0.1800 0.2380 | 0.001 | 0.159 | 0.277 | 0.210 | -0.014 | -0.011 | 0.145 |
| 100.1 | A | -0.2790 0.1491 -0.1537 | 0.375 | 0.107 | 0.114 | -0.110 | 0.207 | -0.200 | 0.199 |
| 100.6 | A | 0.0971 0.0757 -0.2490 | 0.045 | 0.027 | 0.296 | -0.090 | -0.115 | 0.035 | 0.123 |
| 101.1 | A | -0.0594 -0.0337 -0.3274 | 0.017 | 0.005 | 0.506 | 0.052 | 0.092 | 0.009 | 0.176 |
| 101.7 | A | 0.2047 -0.2490 0.2746 | 0.195 | 0.289 | 0.352 | -0.319 | 0.262 | -0.238 | 0.279 |
| 102.5 | A | 0.0578 -0.2163 0.0890 | 0.015 | 0.215 | 0.036 | -0.088 | 0.024 | -0.057 | 0.089 |
| 103.3 | A | 0.0885 0.2561 -0.1437 | 0.035 | 0.297 | 0.093 | -0.166 | -0.058 | 0.103 | 0.142 |
| 105.4 | A | -0.2727 -0.0885 0.2136 | 0.323 | 0.034 | 0.198 | -0.082 | -0.253 | 0.105 | 0.185 |
| 107.0 | A | 0.3490 0.2027 0.1206 | 0.514 | 0.173 | 0.061 | 0.103 | 0.177 | 0.298 | 0.249 |
| 107.6 | A | 0.2547 0.0668 -0.0728 | 0.270 | 0.019 | 0.022 | -0.020 | -0.077 | 0.071 | 0.104 |
| 109.7 | A | -0.0771 0.1742 0.1911 | 0.024 | 0.122 | 0.146 | 0.133 | -0.059 | -0.054 | 0.097 |
| 111.0 | A | -0.1670 -0.0183 -0.0029 | 0.109 | 0.001 | 0.000 | 0.000 | 0.002 | 0.012 | 0.037 |
| 113.2 | A | 0.2323 -0.1803 -0.1709 | 0.203 | 0.123 | 0.110 | 0.116 | -0.150 | -0.158 | 0.145 |
| 114.1 | A | -0.0283 0.0116 0.0351 | 0.003 | 0.000 | 0.005 | 0.002 | -0.004 | -0.001 | 0.003 |
| 115.7 | A | -0.0268 -0.0165 -0.0064 | 0.003 | 0.001 | 0.000 | 0.000 | 0.001 | 0.002 | 0.001 |
| 116.9 | A | -0.0373 0.0415 -0.0010 | 0.005 | 0.006 | 0.000 | 0.000 | 0.000 | -0.005 | 0.004 |
| 117.7 | A | -0.0014 -0.1864 -0.0838 | 0.000 | 0.121 | 0.024 | 0.054 | 0.000 | 0.001 | 0.048 |
| 120.6 | A | -0.0397 0.0356 0.0260 | 0.005 | 0.004 | 0.002 | 0.003 | -0.003 | -0.005 | 0.004 |
| 122.9 | A | -0.0240 0.0169 -0.0053 | 0.002 | 0.001 | 0.000 | 0.000 | 0.000 | -0.001 | 0.001 |
| 123.7 | A | 0.0018 0.0587 0.0113 | 0.000 | 0.011 | 0.000 | 0.002 | 0.000 | 0.000 | 0.004 |
| 126.5 | A | -0.0244 -0.0248 0.0371 | 0.002 | 0.002 | 0.004 | -0.003 | -0.003 | 0.002 | 0.003 |
| 128.0 | A | -0.0169 -0.0405 0.0111 | 0.001 | 0.005 | 0.000 | -0.001 | -0.001 | 0.002 | 0.002 |
| 139.5 | A | 0.0661 0.0116 -0.0363 | 0.011 | 0.000 | 0.003 | -0.001 | -0.006 | 0.002 | 0.005 |
| 152.1 | A | 0.2133 0.0671 -0.0789 | 0.095 | 0.009 | 0.013 | -0.011 | -0.035 | 0.030 | 0.039 |
| 153.2 | A | -0.2850 -0.0104 0.1806 | 0.167 | 0.000 | 0.067 | -0.004 | -0.106 | 0.006 | 0.078 |
| 154.1 | A | 0.1286 0.0959 -0.0871 | 0.034 | 0.019 | 0.015 | -0.017 | -0.023 | 0.025 | 0.023 |
| 155.5 | A | 0.3672 0.0235 -0.2254 | 0.269 | 0.001 | 0.101 | -0.011 | -0.165 | 0.017 | 0.124 |
| 158.3 | A | 0.0877 0.1056 -0.0227 | 0.015 | 0.021 | 0.001 | -0.005 | -0.004 | 0.018 | 0.012 |
| 158.9 | A | -0.1275 -0.2557 -0.0936 | 0.031 | 0.125 | 0.017 | 0.046 | 0.023 | 0.062 | 0.058 |
| 162.1 | A | -0.0135 0.0861 -0.0685 | 0.000 | 0.014 | 0.009 | -0.011 | 0.002 | -0.002 | 0.008 |
| 164.0 | A | 0.0557 -0.1418 -0.0449 | 0.006 | 0.036 | 0.004 | 0.011 | -0.004 | -0.014 | 0.015 |
| 165.0 | A | -0.1424 -0.0616 0.0523 | 0.036 | 0.007 | 0.005 | -0.006 | -0.013 | 0.016 | 0.016 |
| 166.9 | A | -0.0949 0.1387 -0.1959 | 0.016 | 0.033 | 0.066 | -0.047 | 0.032 | -0.023 | 0.038 |
| 168.3 | A | -0.2459 0.1680 -0.0093 | 0.103 | 0.048 | 0.000 | -0.003 | 0.004 | -0.070 | 0.050 |
| 171.0 | A | 0.3723 -0.2160 0.6792 | 0.229 | 0.077 | 0.761 | -0.242 | 0.417 | -0.133 | 0.355 |
| 175.0 | A | 0.0209 0.0495 0.0063 | 0.001 | 0.004 | 0.000 | 0.000 | 0.000 | 0.002 | 0.002 |
| 177.0 | A | 0.1005 -0.0909 0.1519 | 0.016 | 0.013 | 0.036 | -0.021 | 0.024 | -0.014 | 0.021 |
| 179.9 | A | 0.1338 -0.0579 0.0062 | 0.027 | 0.005 | 0.000 | -0.001 | 0.001 | -0.012 | 0.011 |
| 181.3 | A | -0.0059 0.0247 -0.0300 | 0.000 | 0.001 | 0.001 | -0.001 | 0.000 | 0.000 | 0.001 |
| 181.7 | A | -0.0908 0.1551 0.1040 | 0.012 | 0.035 | 0.016 | 0.024 | -0.014 | -0.021 | 0.021 |
| 182.7 | A | -0.0052 -0.0793 0.0694 | 0.000 | 0.009 | 0.007 | -0.008 | -0.001 | 0.001 | 0.005 |
| 186.4 | A | -0.0626 -0.3605 -0.1534 | 0.005 | 0.181 | 0.033 | 0.077 | 0.013 | 0.031 | 0.073 |
| 188.2 | A | -0.0409 -0.1123 -0.0536 | 0.002 | 0.017 | 0.004 | 0.008 | 0.003 | 0.006 | 0.008 |
| 189.1 | A | -0.0391 0.1313 -0.0173 | 0.002 | 0.023 | 0.000 | -0.003 | 0.001 | -0.007 | 0.009 |
| 190.9 | A | -0.0495 -0.1956 0.0191 | 0.003 | 0.051 | 0.000 | -0.005 | -0.001 | 0.013 | 0.018 |
| 191.9 | A | 0.0123 -0.0332 -0.0437 | 0.000 | 0.001 | 0.003 | 0.002 | -0.001 | -0.001 | 0.001 |
| 193.2 | A | 0.0149 -0.0185 0.0454 | 0.000 | 0.000 | 0.003 | -0.001 | 0.001 | 0.000 | 0.001 |
| 194.0 | A | -0.0009 0.0288 0.0658 | 0.000 | 0.001 | 0.006 | 0.002 | 0.000 | 0.000 | 0.002 |
| 195.7 | A | -0.0444 0.4592 0.1980 | 0.002 | 0.266 | 0.049 | 0.114 | -0.011 | -0.026 | 0.106 |
| 196.0 | A | -0.0613 -0.0256 0.0206 | 0.005 | 0.001 | 0.001 | -0.001 | -0.002 | 0.002 | 0.002 |
| 197.0 | A | -0.0580 -0.4005 -0.1831 | 0.004 | 0.199 | 0.042 | 0.091 | 0.013 | 0.029 | 0.082 |
| 198.9 | A | 0.0421 -0.0409 0.0087 | 0.002 | 0.002 | 0.000 | 0.000 | 0.000 | -0.002 | 0.001 |
| 199.5 | A | -0.0238 -0.3823 -0.1272 | 0.001 | 0.177 | 0.020 | 0.059 | 0.004 | 0.011 | 0.066 |
| 201.7 | A | 0.1155 0.0326 -0.0442 | 0.016 | 0.001 | 0.002 | -0.002 | -0.006 | 0.004 | 0.006 |
| 202.2 | A | -0.0324 -0.0316 0.0342 | 0.001 | 0.001 | 0.001 | -0.001 | -0.001 | 0.001 | 0.001 |
| 202.9 | A | 0.0714 -0.0199 -0.0369 | 0.006 | 0.000 | 0.002 | 0.001 | -0.003 | -0.002 | 0.003 |
| 205.0 | A | 0.1905 0.0321 -0.1225 | 0.042 | 0.001 | 0.017 | -0.005 | -0.027 | 0.007 | 0.020 |
| 206.5 | A | -0.0084 -0.0145 0.0287 | 0.000 | 0.000 | 0.001 | 0.000 | 0.000 | 0.000 | 0.000 |
| 208.4 | A | -0.1263 0.0701 0.1272 | 0.018 | 0.005 | 0.018 | 0.010 | -0.018 | -0.010 | 0.014 |

With ε∞, the static permittivity is:

```
 9.540   0.217  -0.125
 0.217   8.899  -0.179
-0.125  -0.179   9.115
```

Its principal values are 8.77, 9.12 and 9.66, with a mean of 9.18, of which the lattice gives 64%. It is the value at fixed cell shape, harmonic and at 0 K.

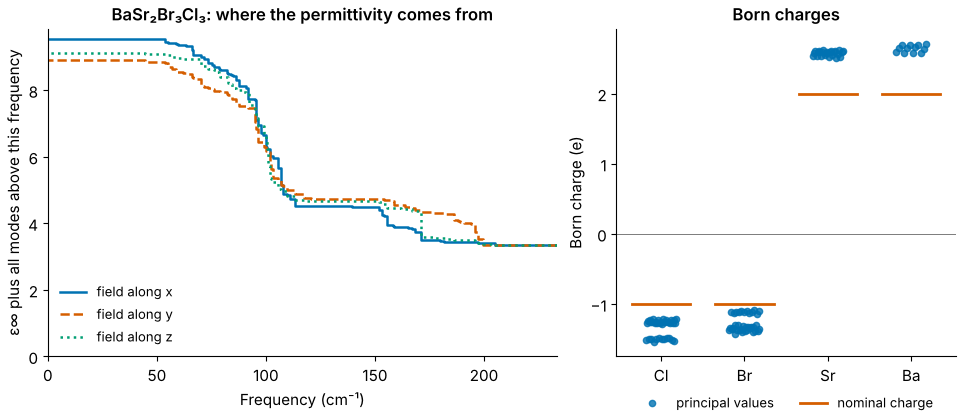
Left: the diagonal entries of the permittivity of ordering F1-22 (P1), as ε∞ plus what each real polar mode adds, summed from the highest mode down, so that they reach the static values at zero frequency. Right: the three principal values of the Born charge of each site, by element.

## Longitudinal modes

A long longitudinal wave of polarisation carries its own field, which stiffens it. For a wave along the unit vector q, the dynamical matrix gains 4π(e²/4πε₀) (q·p)(q·p)′/(V q·ε∞·q) between any two polar modes. The table has the polar modes' frequencies in cm⁻¹, in order, without that field and for waves along each axis. A row needn't be one mode throughout, since the field mixes them.

| No field | q along x | q along y | q along z |
| --- | --- | --- | --- |
| 44.8 | 44.8 | 44.9 | 44.8 |
| 47.1 | 47.1 | 47.1 | 47.1 |
| 54.0 | 54.1 | 54.0 | 54.0 |
| 55.0 | 55.0 | 55.0 | 55.0 |
| 55.0 | 55.1 | 55.3 | 55.1 |
| 56.8 | 56.9 | 57.0 | 57.0 |
| 58.6 | 58.6 | 58.8 | 58.6 |
| 59.9 | 60.0 | 60.0 | 60.0 |
| 61.4 | 61.4 | 61.4 | 61.4 |
| 62.0 | 62.0 | 62.0 | 62.0 |
| 63.5 | 63.5 | 63.5 | 63.5 |
| 65.2 | 65.2 | 65.2 | 65.2 |
| 66.1 | 66.3 | 66.3 | 66.1 |
| 66.6 | 67.1 | 66.7 | 66.6 |
| 67.5 | 67.5 | 67.5 | 67.5 |
| 68.3 | 68.3 | 68.3 | 68.3 |
| 70.2 | 70.2 | 70.3 | 70.3 |
| 70.3 | 70.4 | 70.8 | 70.7 |
| 71.8 | 71.9 | 71.9 | 71.8 |
| 73.3 | 73.5 | 73.3 | 73.5 |
| 73.5 | 73.6 | 73.6 | 73.6 |
| 75.1 | 75.3 | 75.2 | 75.1 |
| 76.1 | 76.2 | 76.3 | 76.1 |
| 77.6 | 77.6 | 77.6 | 77.7 |
| 78.3 | 78.5 | 78.3 | 78.5 |
| 78.8 | 78.9 | 78.9 | 79.0 |
| 79.4 | 79.4 | 79.4 | 79.4 |
| 82.2 | 82.4 | 82.4 | 82.3 |
| 82.7 | 82.8 | 82.8 | 83.1 |
| 83.8 | 83.8 | 83.9 | 83.9 |
| 84.3 | 84.3 | 84.5 | 84.6 |
| 84.9 | 85.0 | 85.0 | 85.0 |
| 86.3 | 86.5 | 86.6 | 86.4 |
| 87.5 | 87.7 | 87.6 | 87.5 |
| 87.7 | 87.9 | 87.8 | 87.7 |
| 89.5 | 89.5 | 89.5 | 89.6 |
| 90.7 | 90.7 | 90.7 | 90.7 |
| 91.6 | 92.2 | 91.8 | 91.6 |
| 92.2 | 92.4 | 92.2 | 92.8 |
| 93.3 | 93.3 | 93.3 | 93.3 |
| 94.9 | 94.9 | 95.2 | 95.0 |
| 95.5 | 96.0 | 95.8 | 95.8 |
| 96.2 | 96.5 | 96.4 | 96.5 |
| 96.5 | 96.9 | 97.6 | 97.0 |
| 97.7 | 98.3 | 97.9 | 97.7 |
| 98.7 | 99.0 | 98.7 | 98.7 |
| 99.3 | 99.3 | 99.6 | 99.6 |
| 100.1 | 100.5 | 100.4 | 100.2 |
| 100.6 | 101.0 | 100.7 | 100.8 |
| 101.1 | 101.2 | 101.1 | 101.5 |
| 101.7 | 102.4 | 102.1 | 102.4 |
| 102.5 | 102.9 | 102.9 | 103.1 |
| 103.3 | 103.6 | 105.2 | 104.9 |
| 105.4 | 106.0 | 106.2 | 106.8 |
| 107.0 | 107.4 | 107.6 | 107.5 |
| 107.6 | 109.6 | 109.0 | 109.1 |
| 109.7 | 110.6 | 111.0 | 111.0 |
| 111.0 | 112.5 | 112.2 | 112.5 |
| 113.2 | 114.1 | 114.1 | 114.1 |
| 114.1 | 115.7 | 115.7 | 115.7 |
| 115.7 | 116.9 | 116.2 | 116.9 |
| 116.9 | 117.7 | 117.0 | 117.4 |
| 117.7 | 120.6 | 120.5 | 120.6 |
| 120.6 | 122.8 | 122.8 | 122.9 |
| 122.9 | 123.7 | 123.4 | 123.7 |
| 123.7 | 126.4 | 126.2 | 126.0 |
| 126.5 | 128.0 | 127.3 | 127.8 |
| 128.0 | 130.3 | 128.9 | 128.2 |
| 139.5 | 139.7 | 139.5 | 139.6 |
| 152.1 | 152.3 | 152.2 | 152.1 |
| 153.2 | 153.8 | 153.2 | 153.6 |
| 154.1 | 154.4 | 154.3 | 154.2 |
| 155.5 | 158.1 | 155.5 | 156.9 |
| 158.3 | 158.6 | 158.4 | 158.3 |
| 158.9 | 162.0 | 160.4 | 159.1 |
| 162.1 | 162.3 | 162.3 | 162.2 |
| 164.0 | 164.1 | 164.4 | 164.0 |
| 165.0 | 165.6 | 165.1 | 165.0 |
| 166.9 | 167.1 | 167.2 | 167.2 |
| 168.3 | 169.3 | 169.0 | 168.3 |
| 171.0 | 175.0 | 172.6 | 175.0 |
| 175.0 | 176.7 | 175.1 | 176.7 |
| 177.0 | 179.2 | 177.2 | 179.9 |
| 179.9 | 181.3 | 180.0 | 181.2 |
| 181.3 | 181.5 | 181.3 | 181.4 |
| 181.7 | 182.7 | 182.0 | 182.6 |
| 182.7 | 186.1 | 182.8 | 185.4 |
| 186.4 | 188.0 | 187.7 | 188.1 |
| 188.2 | 188.9 | 188.5 | 189.1 |
| 189.1 | 190.6 | 189.5 | 190.8 |
| 190.9 | 191.9 | 191.5 | 191.3 |
| 191.9 | 193.0 | 191.9 | 192.2 |
| 193.2 | 193.7 | 193.2 | 193.3 |
| 194.0 | 194.0 | 194.0 | 194.2 |
| 195.7 | 195.8 | 196.0 | 196.0 |
| 196.0 | 196.5 | 196.4 | 196.5 |
| 197.0 | 197.8 | 198.6 | 198.9 |
| 198.9 | 199.1 | 198.9 | 199.0 |
| 199.5 | 199.5 | 201.7 | 201.6 |
| 201.7 | 202.1 | 202.2 | 202.2 |
| 202.2 | 202.4 | 202.9 | 202.8 |
| 202.9 | 203.3 | 205.0 | 204.1 |
| 205.0 | 206.5 | 206.5 | 206.5 |
| 206.5 | 207.5 | 208.3 | 207.5 |
| 208.4 | 217.5 | 234.6 | 222.0 |

The Lyddane–Sachs–Teller relation checks the bookkeeping: the product of the squared frequencies with the field, over that without it, has to equal ε(0)/ε∞ along q. Along x the product is 2.859, and 9.540/3.337 = 2.859. Along y the product is 2.664, and 8.899/3.340 = 2.664. Along z the product is 2.727, and 9.115/3.343 = 2.727.

Over all directions the highest polar vibration reaches 237 cm⁻¹, against 208 without the field.

## Error bars

The response was calculated again on the same structure in HSE06, from a mesh of 2×2×2, to see how much rests on the functional. That run printed:

```
  ε∞ (high-frequency dielectric tensor):
        3.289382    -0.001103     0.005556
       -0.001103     3.296696    -0.000719
        0.005556    -0.000719     3.303190
  Born effective charges Z* (e; rows j = field, columns β = displacement):
    site 0:
        -1.28440   -0.08594   -0.02183
        -0.08112   -1.47678   -0.03358
        -0.02869   -0.04070   -1.27844
    site 1:
        -1.25848    0.05307    0.01428
         0.06519   -1.41873   -0.10633
         0.01977   -0.10307   -1.31718
    site 2:
        -1.25854    0.05811    0.01212
         0.06696   -1.41796   -0.11031
         0.01871   -0.10846   -1.30381
    site 3:
        -1.28366   -0.09102   -0.02227
        -0.08642   -1.48981   -0.04441
        -0.03155   -0.05253   -1.28268
    site 4:
        -1.25723   -0.05935   -0.02417
        -0.07159   -1.48200   -0.03601
        -0.02637   -0.03944   -1.27082
    site 5:
        -1.28563    0.05916    0.04813
         0.06196   -1.37752   -0.09162
         0.04570   -0.08837   -1.34653
    site 6:
        -1.24565    0.07306    0.02222
         0.07624   -1.41283   -0.10394
         0.01319   -0.08783   -1.33574
    site 7:
        -1.26206   -0.05856   -0.02751
        -0.07617   -1.47635   -0.04283
        -0.02368   -0.04235   -1.25302
    site 8:
        -1.30069   -0.08468   -0.01606
        -0.09346   -1.44551   -0.03451
        -0.01344   -0.03463   -1.25755
    site 9:
        -1.26300    0.06223    0.01710
         0.06787   -1.39893   -0.10147
         0.02082   -0.09476   -1.31839
    site 10:
        -1.25103    0.04884    0.00977
         0.06426   -1.42148   -0.11615
         0.02572   -0.11491   -1.35141
    site 11:
        -1.25380   -0.06446   -0.03908
        -0.07501   -1.50135   -0.05056
        -0.04531   -0.05907   -1.27404
    site 12:
        -1.32949    0.08869    0.00717
         0.10128   -1.17283    0.04904
         0.01407    0.05794   -1.35342
    site 13:
        -1.34404   -0.04917   -0.03827
        -0.06174   -1.24269    0.10249
        -0.04217    0.09582   -1.27823
    site 14:
        -1.39194   -0.06323   -0.07870
        -0.07741   -1.18864    0.06780
        -0.08377    0.05859   -1.28307
    site 15:
        -1.34408    0.07955   -0.01042
         0.09529   -1.16249    0.04909
        -0.00076    0.06154   -1.31921
    site 16:
        -1.34963    0.08517    0.00863
         0.09858   -1.15217    0.03300
         0.01620    0.04338   -1.36689
    site 17:
        -1.30437   -0.04463   -0.02427
        -0.06056   -1.23730    0.13089
        -0.03575    0.12112   -1.32049
    site 18:
        -1.31423   -0.04985   -0.03457
        -0.06419   -1.22313    0.13474
        -0.04463    0.12456   -1.29964
    site 19:
        -1.32321    0.04578    0.01006
         0.06437   -1.14970    0.02325
         0.01688    0.03359   -1.38075
    site 20:
        -1.32391    0.05475    0.00516
         0.07512   -1.14953    0.01998
         0.01207    0.03351   -1.35101
    site 21:
        -1.36614   -0.07065   -0.06744
        -0.08617   -1.19220    0.09354
        -0.07254    0.08107   -1.28028
    site 22:
        -1.30693   -0.03191   -0.01987
        -0.04642   -1.24330    0.12473
        -0.02411    0.11376   -1.30859
    site 23:
        -1.32966    0.09513    0.00500
         0.10896   -1.15777    0.04819
         0.01049    0.05690   -1.37515
    site 24:
         2.59695   -0.01097    0.03346
        -0.03563    2.57660    0.00560
         0.01879    0.00802    2.61703
    site 25:
         2.58121   -0.01281    0.00955
        -0.03923    2.61291    0.01485
         0.00049   -0.02350    2.61046
    site 26:
         2.57581   -0.01795    0.02219
        -0.04766    2.61357    0.00321
         0.02198   -0.01376    2.62585
    site 27:
         2.59375   -0.02098    0.01292
         0.00074    2.61218   -0.00172
         0.02437    0.00768    2.58830
    site 28:
         2.58371   -0.02783    0.01626
        -0.05856    2.58582    0.01264
         0.00549    0.01115    2.62224
    site 29:
         2.58847    0.01397    0.03036
        -0.00581    2.61435    0.00664
         0.01176   -0.02514    2.61229
    site 30:
         2.57692    0.00545    0.01493
         0.03027    2.61742   -0.03009
         0.02462   -0.01858    2.57388
    site 31:
         2.56824   -0.00194    0.01992
         0.02421    2.60245   -0.02421
         0.02586   -0.00355    2.61951
    site 32:
         2.64941   -0.00945    0.02134
        -0.03743    2.66242    0.03383
         0.00623    0.01970    2.68000
    site 33:
         2.63428    0.01354    0.02653
         0.04448    2.67794   -0.00652
         0.03585    0.00687    2.67073
    site 34:
         2.63995    0.00622    0.03357
         0.02572    2.70058   -0.01315
         0.04705   -0.00026    2.65458
    site 35:
         2.64309    0.01264    0.02378
         0.03305    2.71475   -0.00611
         0.03665    0.01572    2.63146
  Z* charge neutrality: 9.610e-6 e pre-enforcement
```

Its mean ε∞ is 3.2964, and its Born charges differ from the first run's by at most 0.024 e.

The mean of ε∞ is 3.34 ± 0.03. Worked out again, it changes by 0.023 with ε∞ raised by the program's estimate of its error. With the field's response in HSE06 instead it is 3.30, which the error bar leaves out.

The mean static permittivity is 9.18 ± 0.33. Worked out again, it changes by 0.008 with every frequency raised by 0.06%, as the tests moved the first frozen mode, with its noise added in quadrature; by 0.329 with the Born charges raised by the program's estimate of their error; by 0.023 with ε∞ raised by the program's estimate of its error. In quadrature those give 0.330. With the field's response in HSE06 instead it is 9.24, which the error bar leaves out.

The error bars are numerical, and rounded up. They leave out the functional's own error, which is usually the larger, and all effects of temperature.

```
Our DFT code, r²SCAN, ε∞ and the Born charges: 36 atoms (P1 at rest), 2×2×2 k-points, 500 eV, 69 s on one NVIDIA GB200 GPU
Our DFT code, HSE06, ε∞ and the Born charges: 36 atoms (P1 at rest), 2×2×2 k-points, 500 eV, 66 s on one NVIDIA GB200 GPU
```

## Limits

The static value is harmonic, at 0 K and fixed cell shape, and leaves out any conduction by ions or electrons.
